# The electronic structure of KRbAgSn3F9, state by state (part 2 of 3)

The nominal charges in KRbAgSn3F9 are K +1, Rb +1, Ag +1, Sn +2 and F -1. A search with a learned interatomic potential found its low states, of which a few were chosen to stand for the rest. The states were relaxed in DFT (VASP 6.6.1, r²SCAN+rVV10, PAW, a cutoff of 600 eV, no spin-orbit coupling and no U), keeping their symmetry. They were picked by the potential's energies, as the lowest states of the close polymorphs and of some unlike ones, with samples of the orderings, so some low states are left out. The relaxations used a coarser k-mesh than the final energies and bands. A structure is given by its space group, its conventional cell in Å and degrees, and one atom of each site, with its Wyckoff position and fractional coordinates. Wave vectors and meshes refer to the primitive cell that was calculated, which isn't always the one printed. An atom's neighbours are those within 1.2 times the distance of its nearest, with each distance scaled by the two atoms' covalent radii, and any within the sum of those radii.

F2-1, one ordering of polymorph F2, has 60 atoms in the cell that was calculated.
Its relaxation, from the learned potential's structure, with the volume in Å³/atom, the pressure in GPa, the largest force in eV/Å and the energy in meV/atom above the last step's:
18.455 +0.93 0.558 +2.01
18.089 +1.56 0.556 +2.52
18.376 +0.11 0.097 +0.28
18.341 0.00 0.142 +0.25
18.366 +0.10 0.029 +0.02
18.366 -0.01 0.029 +0.02
18.003 +0.71 0.034 +0.77
18.348 +0.03 0.032 0.00
Relaxed:
P1; a 8.386, b 11.224, c 12.432, α 106.1, β 90.0, γ 101.2
K 0.302 0.090 0.711
K 0.801 0.089 0.695
K 0.596 0.283 0.991
K 0.096 0.281 0.007
Rb 0.599 0.295 0.494
Rb 0.797 0.076 0.188
Rb 0.298 0.075 0.208
Rb 0.100 0.296 0.515
Ag 0.005 0.683 0.814
Ag 0.506 0.689 0.888
Ag 0.503 0.684 0.385
Ag 0.010 0.688 0.318
Sn 0.505 0.928 0.900
Sn 0.177 0.689 0.629
Sn 0.384 0.443 0.278
Sn 0.999 0.927 0.899
Sn 0.677 0.690 0.573
Sn 0.879 0.444 0.279
Sn 0.004 0.928 0.422
Sn 0.676 0.682 0.072
Sn 0.884 0.444 0.802
Sn 0.498 0.928 0.425
Sn 0.175 0.682 0.129
Sn 0.378 0.444 0.803
F 0.262 0.844 0.580
F 0.776 0.987 0.943
F 0.029 0.066 0.826
F 0.331 0.316 0.365
F 0.938 0.707 0.559
F 0.176 0.529 0.000
F 0.060 0.060 0.570
F 0.127 0.398 0.237
F 0.368 0.306 0.134
F 0.178 0.565 0.479
F 0.271 0.971 0.881
F 0.559 0.063 0.822
F 0.878 0.316 0.364
F 0.740 0.841 0.706
F 0.431 0.678 0.646
F 0.530 0.068 0.567
F 0.623 0.383 0.292
F 0.836 0.308 0.133
F 0.757 0.811 0.218
F 0.276 0.990 0.411
F 0.564 0.051 0.334
F 0.868 0.308 0.879
F 0.434 0.688 0.148
F 0.696 0.561 0.653
F 0.521 0.061 0.048
F 0.628 0.402 0.823
F 0.831 0.313 0.653
F 0.661 0.530 0.127
F 0.771 0.971 0.465
F 0.020 0.062 0.342
F 0.337 0.306 0.879
F 0.243 0.809 0.044
F 0.928 0.669 0.051
F 0.063 0.052 0.050
F 0.124 0.384 0.759
F 0.378 0.317 0.654
K has 8 F at 2.58–2.81 Å; Rb has 8 F at 2.70–3.12 Å; Ag has 7 or 8 F at 3.02–3.60 Å (uncounted ones from 3.68); Sn has 4 F at 1.99–2.28 Å; Ag–Sn contacts of 2.65–2.66 Å.
By those neighbours, the K polyhedra share edges with one another and form chains; the Rb polyhedra share edges with one another and form chains; the Ag polyhedra share corners and edges with one another and form sheets; the Sn polyhedra share corners with one another and form chains. All the bonds between cations and anions together form a three-dimensional network.

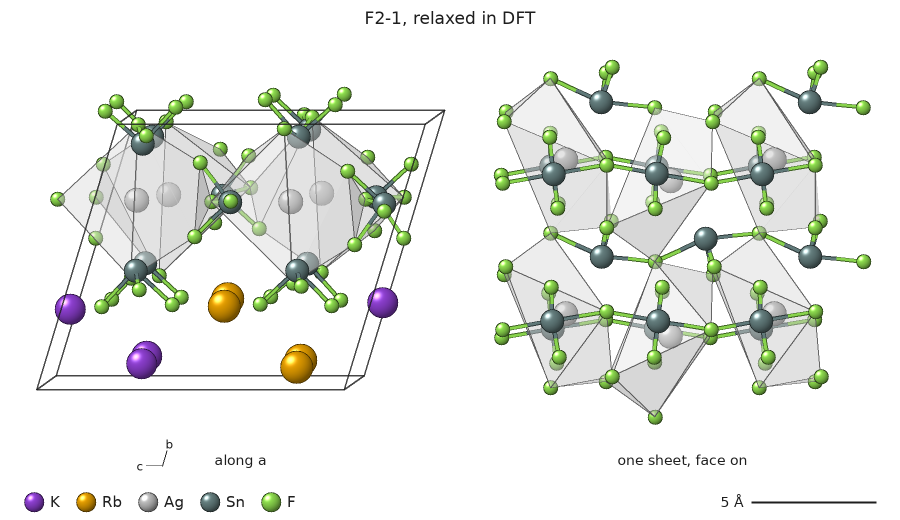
F2-1, relaxed in DFT, seen along a (left) and as one sheet, face on (right), with its conventional cell outlined. Polyhedra are drawn round Ag, and the bonds of K and Rb are left out.

Volume 18.35 Å³/atom. Energy +3.4 meV/atom above DFT's lowest, where the learned potential had +2.2 above its own lowest of these.
On the final k-mesh, 3×2×2, the largest force is 0.034 eV/Å.
The gap is 3.07 eV, and direct to within 0.005 eV.
The valence top lies at k = (0.000, 0.500, 0.500) in the calculated cell's axes, and is, by the weights at the k-mesh's own edge, 34% F p, 28% Sn s, 21% Ag d and 12% Sn p. Its inverse masses along x, y and z are 0.51, -0.06 and -0.07 per electron mass.
The conduction bottom lies at k = (0.000, 0.500, 0.000) in the calculated cell's axes, and is, by the weights at the k-mesh's own edge, 28% Sn p, 26% F p, 13% Sn s, 9% F s and 9% Ag p. Its inverse masses along x, y and z are 2.23, -0.05 and 0.35 per electron mass.
The relaxation and the bands in r²SCAN+rVV10 took 31158 s on 16 CPU cores (AMD EPYC), not counting earlier runs of it.
In our DFT code, on that code's own k-mesh, r²SCAN without rVV10 gives a gap of 3.11 eV and the hybrid with 33.3% exact exchange 5.18 eV. That share is 1/ε∞, with ε∞ = 3.00 from r²SCAN's linear response for F1-1, since this one's own ε∞ wasn't calculated. Adding the shift gives 5.14 eV.
The density of states per eV and atom, smeared by 0.1 eV, against the energy in eV from the valence top. An orbital's share counts only what lies in the atoms' spheres. Energies with no states are left out. Columns: total, F p, K d, Rb d, Ag d, Sn s, Sn p.
-8.0: 0.31 0.13 0.00 0.00 0.00 0.07 0.00
-7.8: 0.53 0.22 0.00 0.00 0.00 0.12 0.01
-7.6: 0.14 0.06 0.00 0.00 0.00 0.03 0.00
-7.4: 0.21 0.09 0.00 0.00 0.00 0.04 0.01
-7.2: 0.41 0.18 0.00 0.00 0.00 0.08 0.01
-7.0: 0.09 0.04 0.00 0.00 0.00 0.02 0.00
-6.8: 0.16 0.07 0.00 0.00 0.00 0.04 0.00
-6.6: 0.13 0.05 0.00 0.00 0.00 0.03 0.00
-6.4: 0.01 0.00 0.00 0.00 0.00 0.00 0.00
-6.2: 0.05 0.03 0.00 0.00 0.00 0.00 0.01
-6.0: 0.23 0.15 0.00 0.00 0.00 0.00 0.03
-5.8: 0.05 0.04 0.00 0.00 0.00 0.00 0.01
-5.6: 0.15 0.09 0.00 0.00 0.00 0.00 0.01
-5.4: 0.51 0.33 0.00 0.00 0.01 0.01 0.04
-5.2: 0.71 0.45 0.00 0.00 0.01 0.00 0.06
-5.0: 1.08 0.69 0.00 0.00 0.03 0.00 0.09
-4.8: 1.10 0.72 0.00 0.00 0.03 0.00 0.08
-4.6: 1.11 0.75 0.00 0.00 0.04 0.01 0.05
-4.4: 1.27 0.87 0.00 0.00 0.05 0.01 0.04
-4.2: 1.23 0.87 0.00 0.00 0.05 0.00 0.02
-4.0: 1.75 1.26 0.00 0.00 0.08 0.00 0.02
-3.8: 2.08 1.45 0.00 0.00 0.18 0.00 0.02
-3.6: 2.65 1.83 0.00 0.00 0.30 0.00 0.02
-3.4: 2.41 1.48 0.00 0.00 0.49 0.00 0.01
-3.2: 1.88 0.98 0.00 0.00 0.59 0.00 0.01
-3.0: 0.95 0.26 0.00 0.00 0.56 0.00 0.00
-2.8: 0.14 0.03 0.00 0.00 0.09 0.00 0.00
-2.4: 0.05 0.01 0.00 0.00 0.02 0.00 0.00
-2.2: 0.12 0.03 0.00 0.00 0.04 0.01 0.01
-2.0: 0.10 0.02 0.00 0.00 0.03 0.01 0.01
-1.8: 0.16 0.04 0.00 0.00 0.04 0.01 0.01
-1.6: 0.19 0.05 0.00 0.00 0.04 0.01 0.01
-1.4: 0.14 0.04 0.00 0.00 0.02 0.02 0.01
-1.2: 0.22 0.07 0.00 0.00 0.01 0.03 0.02
-1.0: 0.21 0.06 0.00 0.00 0.01 0.03 0.02
-0.8: 0.16 0.04 0.00 0.00 0.01 0.02 0.02
-0.6: 0.09 0.02 0.00 0.00 0.02 0.01 0.01
-0.4: 0.18 0.04 0.00 0.00 0.03 0.03 0.01
-0.2: 0.19 0.04 0.00 0.00 0.03 0.03 0.02
0.0: 0.18 0.04 0.00 0.00 0.03 0.03 0.01
0.2: 0.01 0.00 0.00 0.00 0.00 0.00 0.00
3.0: 0.03 0.00 0.00 0.00 0.00 0.00 0.00
3.2: 0.09 0.01 0.00 0.00 0.00 0.01 0.01
3.4: 0.22 0.03 0.00 0.00 0.00 0.03 0.02
3.6: 0.21 0.03 0.00 0.00 0.00 0.02 0.02
3.8: 0.30 0.04 0.00 0.00 0.01 0.02 0.05
4.0: 0.22 0.03 0.00 0.00 0.01 0.01 0.04
4.2: 0.28 0.03 0.00 0.00 0.01 0.02 0.05
4.4: 0.35 0.05 0.00 0.00 0.01 0.03 0.06
4.6: 0.27 0.03 0.00 0.00 0.01 0.02 0.05
4.8: 0.17 0.02 0.00 0.00 0.00 0.01 0.03
5.0: 0.18 0.02 0.00 0.00 0.00 0.02 0.03
5.2: 0.07 0.01 0.00 0.00 0.00 0.00 0.02
5.4: 0.25 0.02 0.00 0.00 0.00 0.01 0.06
5.6: 0.32 0.03 0.00 0.00 0.01 0.01 0.09
5.8: 0.24 0.02 0.00 0.00 0.00 0.01 0.07
6.0: 0.16 0.02 0.00 0.00 0.00 0.00 0.05
6.2: 0.30 0.03 0.00 0.00 0.00 0.01 0.10
6.4: 0.42 0.04 0.00 0.00 0.00 0.01 0.13
6.6: 0.22 0.02 0.00 0.00 0.00 0.01 0.07
6.8: 0.29 0.03 0.00 0.00 0.00 0.01 0.08
7.0: 0.28 0.03 0.00 0.00 0.00 0.01 0.07
7.2: 0.47 0.06 0.00 0.01 0.01 0.02 0.11
7.4: 0.39 0.05 0.00 0.01 0.00 0.01 0.10
7.6: 0.39 0.04 0.00 0.02 0.00 0.01 0.09
7.8: 0.39 0.04 0.01 0.04 0.00 0.01 0.06
8.0: 0.27 0.02 0.01 0.02 0.00 0.00 0.03
8.2: 0.36 0.03 0.03 0.02 0.00 0.01 0.03
8.4: 0.48 0.04 0.05 0.03 0.00 0.01 0.04
8.6: 0.39 0.03 0.03 0.02 0.00 0.01 0.05
8.8: 0.30 0.03 0.02 0.02 0.00 0.01 0.04
9.0: 0.34 0.03 0.02 0.03 0.00 0.01 0.04
9.2: 0.35 0.03 0.03 0.02 0.00 0.01 0.05
9.4: 0.41 0.03 0.04 0.04 0.00 0.01 0.05
9.6: 0.42 0.03 0.04 0.06 0.00 0.00 0.04
9.8: 0.53 0.03 0.06 0.07 0.00 0.00 0.05

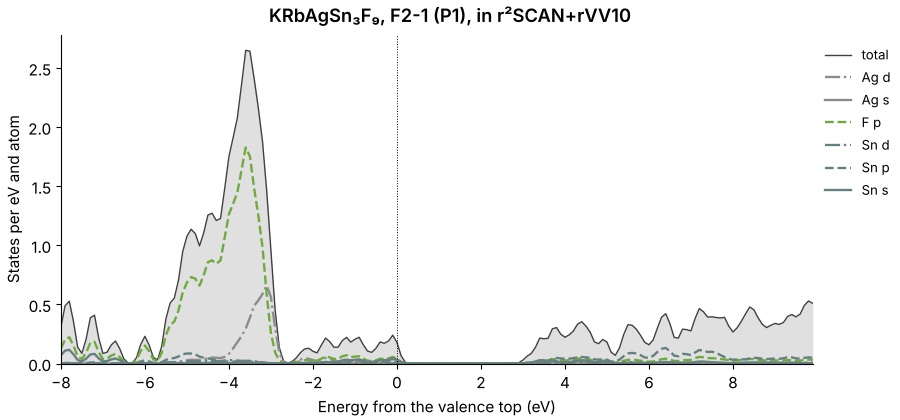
Density of states of F2-1, smeared by 0.1 eV. The gap on the k-mesh is 3.07 eV. The valence top has most weight on F p, and the conduction bottom on Sn p. No bands along a path were calculated for this cell of 60 atoms.

F2-23, an ordering of polymorph F2, has 60 atoms in the cell that was calculated.
Its relaxation, from the learned potential's structure, with the volume in Å³/atom, the pressure in GPa, the largest force in eV/Å and the energy in meV/atom above the last step's:
19.819 +1.17 2.287 +94.09
19.536 +1.37 2.299 +87.17
19.270 +1.51 2.312 +80.17
19.048 +1.52 2.338 +73.13
18.821 +1.77 2.307 +66.00
18.645 +1.66 2.210 +57.08
18.445 +1.80 2.152 +48.76
18.242 +1.72 1.950 +36.67
18.043 +1.73 1.628 +24.41
17.924 +1.37 1.250 +15.35
17.853 +1.08 0.942 +9.65
17.793 +0.83 0.461 +6.66
17.799 +0.71 0.380 +5.04
17.987 +0.25 0.717 +5.88
18.009 +0.18 0.479 +4.55
18.105 +0.12 0.438 +4.01
18.122 +0.05 0.634 +3.84
18.122 +0.04 0.637 +3.35
18.460 -0.48 0.611 +3.32
18.440 -0.40 0.248 +1.40
18.379 -0.15 0.089 +0.41
18.290 +0.11 0.188 +0.34
18.297 +0.29 0.118 +0.16
18.530 -0.20 0.168 +0.33
18.420 -0.06 0.042 +0.01
18.388 -0.02 0.040 0.00
Relaxed:
P1; a 8.396, b 11.210, c 12.428, α 105.7, β 90.1, γ 101.1
K 0.301 0.086 0.710
Rb 0.596 0.291 0.492
K 0.800 0.083 0.694
Rb 0.595 0.284 0.992
K 0.799 0.079 0.191
K 0.095 0.285 0.008
Rb 0.298 0.078 0.208
Rb 0.095 0.291 0.511
Ag 0.008 0.687 0.819
Ag 0.510 0.685 0.885
Ag 0.505 0.685 0.385
Ag 0.020 0.686 0.323
Sn 0.504 0.925 0.906
Sn 0.177 0.691 0.632
Sn 0.382 0.445 0.282
Sn 0.003 0.930 0.908
Sn 0.677 0.690 0.573
Sn 0.876 0.442 0.282
Sn 0.003 0.926 0.418
Sn 0.679 0.687 0.073
Sn 0.879 0.445 0.794
Sn 0.499 0.928 0.420
Sn 0.178 0.683 0.131
Sn 0.378 0.444 0.795
F 0.266 0.841 0.576
F 0.774 0.981 0.948
F 0.028 0.066 0.830
F 0.331 0.316 0.368
F 0.938 0.716 0.565
F 0.184 0.535 0.000
F 0.060 0.055 0.566
F 0.126 0.401 0.244
F 0.360 0.309 0.137
F 0.164 0.565 0.482
F 0.275 0.982 0.895
F 0.559 0.055 0.822
F 0.870 0.309 0.363
F 0.730 0.835 0.711
F 0.426 0.667 0.640
F 0.529 0.065 0.564
F 0.619 0.380 0.289
F 0.842 0.305 0.137
F 0.763 0.828 0.208
F 0.278 0.989 0.405
F 0.571 0.052 0.331
F 0.876 0.310 0.872
F 0.439 0.698 0.150
F 0.695 0.554 0.646
F 0.529 0.055 0.056
F 0.624 0.391 0.809
F 0.832 0.310 0.648
F 0.668 0.544 0.143
F 0.772 0.968 0.463
F 0.014 0.060 0.337
F 0.326 0.307 0.871
F 0.239 0.816 0.050
F 0.931 0.669 0.053
F 0.056 0.058 0.057
F 0.125 0.397 0.750
F 0.371 0.313 0.648
Rb has 8 F at 2.68–3.12 Å; K has 8 F at 2.60–2.91 Å; Ag has 8 F at 3.02–3.62 Å; Sn has 4 F at 1.99–2.30 Å; Ag–Sn contacts of 2.65–2.67 Å.
By those neighbours, the Rb polyhedra share edges with one another and form chains; the K polyhedra share edges with one another and form chains; the Ag polyhedra share corners and edges with one another and form sheets; the Sn polyhedra share corners with one another and form chains. All the bonds between cations and anions together form a three-dimensional network.

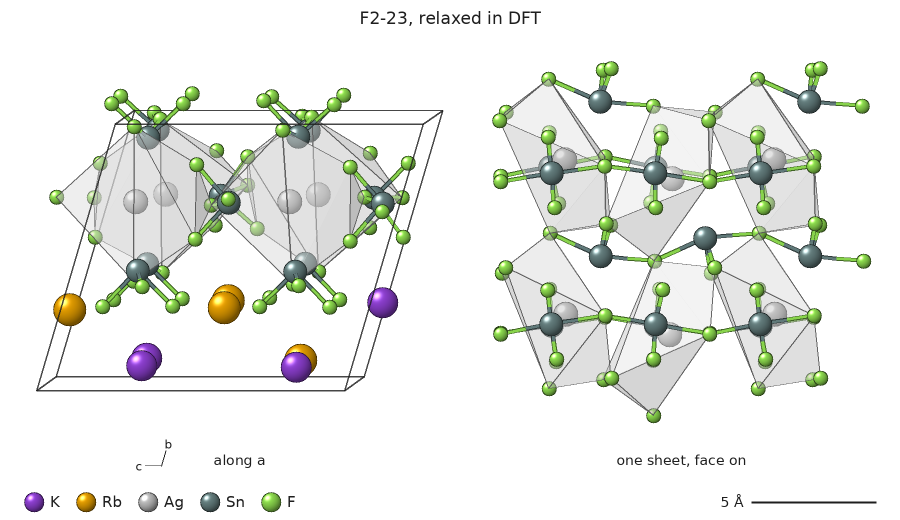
F2-23, relaxed in DFT, seen along a (left) and as one sheet, face on (right), with its conventional cell outlined. Polyhedra are drawn round Ag, and the bonds of K and Rb are left out.

Volume 18.39 Å³/atom. Energy +5.0 meV/atom above DFT's lowest, where the learned potential had +3.4 above its own lowest of these.
On the final k-mesh, 3×2×2, the largest force is 0.041 eV/Å.
The gap is 3.02 eV, and direct to within rounding.
The valence top lies at k = (0.000, 0.500, 0.000) in the calculated cell's axes, and is, by the weights at the k-mesh's own edge, 33% F p, 28% Sn s, 20% Ag d and 12% Sn p.
The conduction bottom lies at k = (0.000, 0.000, 0.000) in the calculated cell's axes, and is, by the weights at the k-mesh's own edge, 26% Sn p, 26% F p, 14% Sn s, 9% F s and 8% Ag p.
The relaxation and the bands in r²SCAN+rVV10 took 31248 s on 16 CPU cores (AMD EPYC), not counting earlier runs of it.
In our DFT code, on that code's own k-mesh, r²SCAN without rVV10 gives a gap of 3.06 eV and the hybrid with 33.3% exact exchange 5.13 eV. That share is 1/ε∞, with ε∞ = 3.00 from r²SCAN's linear response for F1-1, since this one's own ε∞ wasn't calculated. Adding the shift gives 5.09 eV.
The density of states per eV and atom, smeared by 0.1 eV, against the energy in eV from the valence top. An orbital's share counts only what lies in the atoms' spheres. Energies with no states are left out. Columns: total, Sn s, Sn p, K d, F p, Ag d, Rb d.
-8.0: 0.31 0.07 0.00 0.00 0.13 0.00 0.00
-7.8: 0.53 0.12 0.01 0.00 0.22 0.00 0.00
-7.6: 0.14 0.03 0.00 0.00 0.06 0.00 0.00
-7.4: 0.21 0.04 0.01 0.00 0.09 0.00 0.00
-7.2: 0.40 0.08 0.01 0.00 0.18 0.00 0.00
-7.0: 0.09 0.02 0.00 0.00 0.04 0.00 0.00
-6.8: 0.16 0.04 0.00 0.00 0.07 0.00 0.00
-6.6: 0.13 0.03 0.00 0.00 0.05 0.00 0.00
-6.4: 0.01 0.00 0.00 0.00 0.00 0.00 0.00
-6.2: 0.05 0.00 0.01 0.00 0.04 0.00 0.00
-6.0: 0.22 0.00 0.03 0.00 0.14 0.00 0.00
-5.8: 0.06 0.00 0.01 0.00 0.04 0.00 0.00
-5.6: 0.14 0.00 0.01 0.00 0.09 0.00 0.00
-5.4: 0.50 0.01 0.04 0.00 0.32 0.01 0.00
-5.2: 0.71 0.00 0.06 0.00 0.46 0.01 0.00
-5.0: 1.08 0.00 0.09 0.00 0.69 0.03 0.00
-4.8: 1.09 0.00 0.08 0.00 0.71 0.03 0.00
-4.6: 1.11 0.01 0.05 0.00 0.75 0.04 0.00
-4.4: 1.29 0.01 0.04 0.00 0.89 0.05 0.00
-4.2: 1.24 0.00 0.02 0.00 0.88 0.05 0.00
-4.0: 1.73 0.00 0.02 0.00 1.25 0.08 0.00
-3.8: 2.07 0.00 0.02 0.00 1.44 0.18 0.00
-3.6: 2.66 0.00 0.02 0.00 1.82 0.31 0.00
-3.4: 2.41 0.00 0.01 0.00 1.47 0.50 0.00
-3.2: 1.94 0.00 0.01 0.00 0.99 0.63 0.00
-3.0: 0.93 0.00 0.00 0.00 0.28 0.52 0.00
-2.8: 0.11 0.00 0.00 0.00 0.02 0.07 0.00
-2.6: 0.01 0.00 0.00 0.00 0.00 0.00 0.00
-2.4: 0.06 0.00 0.00 0.00 0.01 0.02 0.00
-2.2: 0.13 0.01 0.01 0.00 0.03 0.04 0.00
-2.0: 0.09 0.01 0.01 0.00 0.02 0.02 0.00
-1.8: 0.19 0.01 0.01 0.00 0.05 0.04 0.00
-1.6: 0.16 0.01 0.01 0.00 0.04 0.03 0.00
-1.4: 0.12 0.01 0.01 0.00 0.04 0.01 0.00
-1.2: 0.22 0.03 0.02 0.00 0.07 0.02 0.00
-1.0: 0.19 0.03 0.02 0.00 0.06 0.01 0.00
-0.8: 0.18 0.03 0.02 0.00 0.05 0.02 0.00
-0.6: 0.11 0.01 0.01 0.00 0.02 0.02 0.00
-0.4: 0.18 0.03 0.01 0.00 0.04 0.03 0.00
-0.2: 0.19 0.03 0.02 0.00 0.04 0.03 0.00
0.0: 0.16 0.03 0.01 0.00 0.04 0.02 0.00
0.2: 0.01 0.00 0.00 0.00 0.00 0.00 0.00
3.0: 0.04 0.00 0.00 0.00 0.00 0.00 0.00
3.2: 0.09 0.01 0.01 0.00 0.01 0.00 0.00
3.4: 0.22 0.03 0.02 0.00 0.03 0.00 0.00
3.6: 0.23 0.02 0.03 0.00 0.03 0.00 0.00
3.8: 0.29 0.02 0.05 0.00 0.04 0.01 0.00
4.0: 0.24 0.01 0.04 0.00 0.03 0.01 0.00
4.2: 0.26 0.02 0.04 0.00 0.03 0.00 0.00
4.4: 0.35 0.03 0.06 0.00 0.05 0.01 0.00
4.6: 0.26 0.02 0.05 0.00 0.03 0.01 0.00
4.8: 0.18 0.01 0.04 0.00 0.02 0.00 0.00
5.0: 0.16 0.02 0.03 0.00 0.02 0.00 0.00
5.2: 0.09 0.00 0.02 0.00 0.01 0.00 0.00
5.4: 0.26 0.01 0.07 0.00 0.03 0.00 0.00
5.6: 0.32 0.01 0.09 0.00 0.03 0.01 0.00
5.8: 0.23 0.01 0.07 0.00 0.02 0.00 0.00
6.0: 0.14 0.00 0.04 0.00 0.01 0.00 0.00
6.2: 0.30 0.01 0.10 0.00 0.03 0.00 0.00
6.4: 0.41 0.01 0.13 0.00 0.04 0.00 0.00
6.6: 0.24 0.01 0.07 0.00 0.02 0.00 0.00
6.8: 0.29 0.01 0.08 0.00 0.03 0.00 0.00
7.0: 0.26 0.01 0.07 0.00 0.03 0.00 0.00
7.2: 0.44 0.02 0.11 0.00 0.05 0.00 0.01
7.4: 0.44 0.02 0.11 0.01 0.05 0.00 0.01
7.6: 0.34 0.01 0.09 0.01 0.04 0.00 0.01
7.8: 0.32 0.00 0.04 0.01 0.03 0.00 0.03
8.0: 0.44 0.01 0.04 0.03 0.04 0.00 0.04
8.2: 0.50 0.01 0.04 0.04 0.04 0.00 0.04
8.4: 0.39 0.01 0.04 0.03 0.03 0.00 0.02
8.6: 0.28 0.01 0.04 0.01 0.02 0.00 0.01
8.8: 0.28 0.01 0.04 0.01 0.02 0.00 0.02
9.0: 0.38 0.01 0.05 0.02 0.03 0.00 0.03
9.2: 0.41 0.01 0.06 0.03 0.03 0.00 0.03
9.4: 0.33 0.00 0.04 0.03 0.02 0.00 0.03
9.6: 0.46 0.00 0.04 0.06 0.03 0.00 0.06
9.8: 0.53 0.00 0.05 0.08 0.03 0.00 0.07

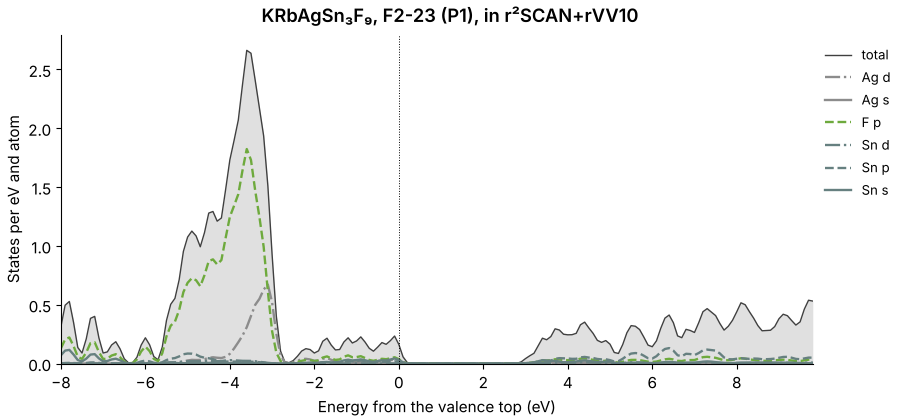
Density of states of F2-23, smeared by 0.1 eV. The gap on the k-mesh is 3.02 eV. The valence top has most weight on F p, and the conduction bottom on Sn p. No bands along a path were calculated for this cell of 60 atoms.

F2-58, an ordering of polymorph F2, has 60 atoms in the cell that was calculated.
Its relaxation, from the learned potential's structure, with the volume in Å³/atom, the pressure in GPa, the largest force in eV/Å and the energy in meV/atom above the last step's:
19.819 +1.15 2.288 +92.96
19.535 +1.32 2.306 +85.90
19.276 +1.47 2.318 +78.80
19.050 +1.61 2.296 +71.10
18.835 +1.66 2.251 +63.03
18.607 +1.88 2.237 +55.11
18.405 +1.71 2.093 +44.01
18.179 +1.70 1.955 +33.71
17.938 +1.79 1.716 +23.94
17.792 +1.52 1.161 +15.07
17.776 +1.09 0.814 +8.84
17.797 +0.81 0.507 +5.90
17.798 +0.78 0.812 +5.89
17.869 +0.56 0.469 +4.39
18.063 -0.01 0.460 +3.64
18.183 -0.01 0.973 +6.16
18.104 +0.21 0.518 +4.02
18.070 +0.20 0.552 +3.32
18.083 +0.30 0.692 +3.91
18.106 +0.41 0.391 +2.87
18.232 -0.20 0.628 +3.58
18.199 +0.01 0.470 +2.83
18.194 +0.01 0.837 +4.04
18.242 -0.13 0.449 +2.72
18.242 -0.13 0.443 +2.30
18.586 -0.70 0.400 +2.58
18.296 -0.09 0.126 +0.67
18.351 -0.05 0.101 +0.34
18.362 -0.09 0.070 +0.22
18.373 -0.07 0.075 +0.10
18.373 -0.08 0.075 +0.08
18.031 +0.58 0.068 +0.71
18.342 +0.04 0.030 0.00
Relaxed:
P1; a 8.400, b 11.231, c 12.384, α 74.2, β 89.9, γ 78.7
Rb 0.705 0.080 0.295
Rb 0.402 0.286 0.508
K 0.203 0.084 0.305
Rb 0.404 0.286 0.009
Rb 0.203 0.085 0.804
K 0.902 0.290 0.989
K 0.705 0.084 0.792
K 0.902 0.290 0.490
Ag 0.003 0.687 0.181
Ag 0.482 0.684 0.115
Ag 0.493 0.684 0.614
Ag 0.989 0.692 0.679
Sn 0.503 0.923 0.087
Sn 0.825 0.682 0.367
Sn 0.618 0.442 0.711
Sn 0.002 0.930 0.087
Sn 0.323 0.687 0.426
Sn 0.117 0.448 0.710
Sn 0.001 0.933 0.588
Sn 0.316 0.685 0.927
Sn 0.122 0.441 0.212
Sn 0.504 0.925 0.586
Sn 0.817 0.689 0.867
Sn 0.617 0.445 0.211
F 0.745 0.821 0.439
F 0.229 0.982 0.042
F 0.981 0.065 0.165
F 0.672 0.308 0.631
F 0.066 0.691 0.443
F 0.808 0.544 0.001
F 0.957 0.063 0.438
F 0.872 0.401 0.754
F 0.635 0.309 0.857
F 0.830 0.539 0.506
F 0.730 0.972 0.110
F 0.438 0.050 0.174
F 0.119 0.318 0.627
F 0.253 0.829 0.287
F 0.568 0.677 0.352
F 0.463 0.059 0.439
F 0.374 0.387 0.699
F 0.157 0.317 0.859
F 0.231 0.826 0.791
F 0.727 0.988 0.585
F 0.459 0.049 0.678
F 0.120 0.310 0.131
F 0.556 0.702 0.849
F 0.317 0.546 0.357
F 0.487 0.060 0.942
F 0.378 0.378 0.205
F 0.156 0.306 0.359
F 0.330 0.545 0.855
F 0.231 0.984 0.560
F 0.963 0.069 0.666
F 0.675 0.312 0.129
F 0.757 0.830 0.938
F 0.064 0.670 0.947
F 0.933 0.062 0.941
F 0.871 0.406 0.254
F 0.636 0.314 0.360
K has 8 F at 2.59–3.05 Å; Rb has 8 F at 2.69–2.96 Å; Ag has 7 or 8 F at 2.99–3.59 Å (uncounted ones from 3.64); Sn has 4 F at 1.99–2.29 Å; Ag–Sn contacts of 2.65–2.66 Å.
By those neighbours, the K polyhedra share edges with one another and form chains; the Rb polyhedra share edges with one another and form chains; the Ag polyhedra share corners and edges with one another and form sheets; the Sn polyhedra share corners with one another and form chains. All the bonds between cations and anions together form a three-dimensional network.

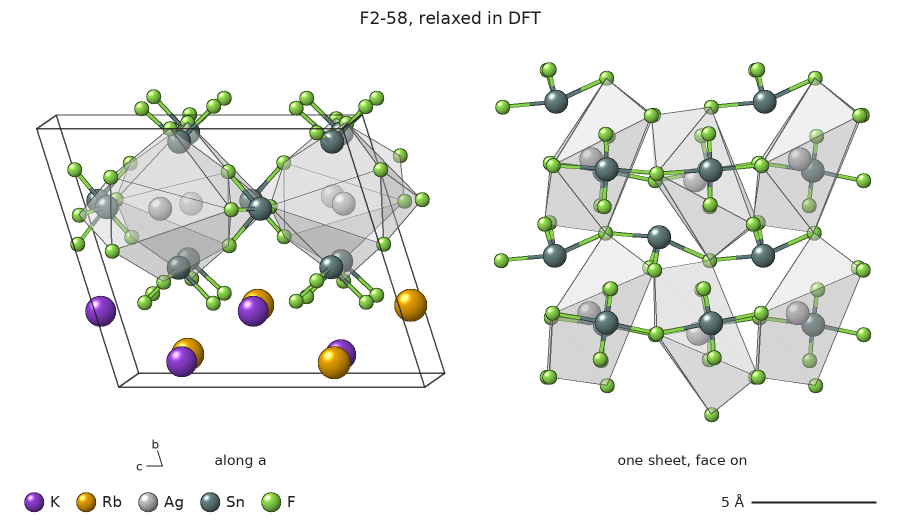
F2-58, relaxed in DFT, seen along a (left) and as one sheet, face on (right), with its conventional cell outlined. Polyhedra are drawn round Ag, and the bonds of K and Rb are left out.

Volume 18.34 Å³/atom. Energy +5.2 meV/atom above DFT's lowest, where the learned potential had +3.6 above its own lowest of these.
On the final k-mesh, 3×2×2, the largest force is 0.027 eV/Å.
The gap is 3.03 eV, and direct.
The valence top lies at k = (0.000, 0.000, 0.000) in the calculated cell's axes, and is, by the weights at the k-mesh's own edge, 33% F p, 28% Sn s, 20% Ag d and 12% Sn p. Its inverse masses along x, y and z are 1.87, -0.04 and 0.07 per electron mass.
The conduction bottom lies at k = (0.000, 0.000, 0.000) in the calculated cell's axes, and is, by the weights at the k-mesh's own edge, 26% F p, 26% Sn p, 14% Sn s, 9% F s and 8% Ag p. Its inverse masses along x, y and z are 2.21, 0.14 and 0.23 per electron mass.
The relaxation and the bands in r²SCAN+rVV10 took 29112 s on 16 CPU cores (Intel(R) Xeon(R) Processor), not counting earlier runs of it.
In our DFT code, on that code's own k-mesh, r²SCAN without rVV10 gives a gap of 3.07 eV and the hybrid with 33.3% exact exchange 5.14 eV. That share is 1/ε∞, with ε∞ = 3.00 from r²SCAN's linear response for F1-1, since this one's own ε∞ wasn't calculated. Adding the shift gives 5.10 eV.
The density of states per eV and atom, smeared by 0.1 eV, against the energy in eV from the valence top. An orbital's share counts only what lies in the atoms' spheres. Energies with no states are left out. Columns: total, Sn s, Sn p, Rb d, F p, Ag d, K d.
-8.0: 0.33 0.07 0.00 0.00 0.13 0.00 0.00
-7.8: 0.52 0.11 0.01 0.00 0.22 0.00 0.00
-7.6: 0.13 0.03 0.00 0.00 0.05 0.00 0.00
-7.4: 0.21 0.04 0.01 0.00 0.10 0.00 0.00
-7.2: 0.40 0.08 0.01 0.00 0.18 0.00 0.00
-7.0: 0.09 0.02 0.00 0.00 0.04 0.00 0.00
-6.8: 0.16 0.04 0.00 0.00 0.07 0.00 0.00
-6.6: 0.12 0.03 0.00 0.00 0.05 0.00 0.00
-6.4: 0.01 0.00 0.00 0.00 0.00 0.00 0.00
-6.2: 0.05 0.00 0.01 0.00 0.03 0.00 0.00
-6.0: 0.22 0.00 0.03 0.00 0.15 0.00 0.00
-5.8: 0.06 0.00 0.01 0.00 0.04 0.00 0.00
-5.6: 0.13 0.00 0.01 0.00 0.08 0.00 0.00
-5.4: 0.52 0.01 0.04 0.00 0.33 0.01 0.00
-5.2: 0.73 0.00 0.06 0.00 0.47 0.01 0.00
-5.0: 1.07 0.00 0.08 0.00 0.68 0.03 0.00
-4.8: 1.08 0.00 0.08 0.00 0.70 0.03 0.00
-4.6: 1.10 0.01 0.05 0.00 0.74 0.04 0.00
-4.4: 1.29 0.01 0.04 0.00 0.88 0.05 0.00
-4.2: 1.25 0.00 0.02 0.00 0.89 0.05 0.00
-4.0: 1.74 0.00 0.02 0.00 1.25 0.09 0.00
-3.8: 2.13 0.00 0.02 0.00 1.48 0.19 0.00
-3.6: 2.66 0.00 0.02 0.00 1.81 0.32 0.00
-3.4: 2.34 0.00 0.01 0.00 1.42 0.50 0.00
-3.2: 1.90 0.00 0.01 0.00 0.98 0.62 0.00
-3.0: 0.94 0.00 0.00 0.00 0.31 0.50 0.00
-2.8: 0.11 0.00 0.00 0.00 0.02 0.07 0.00
-2.6: 0.01 0.00 0.00 0.00 0.00 0.00 0.00
-2.4: 0.06 0.00 0.00 0.00 0.01 0.02 0.00
-2.2: 0.13 0.01 0.01 0.00 0.03 0.04 0.00
-2.0: 0.09 0.01 0.01 0.00 0.02 0.02 0.00
-1.8: 0.18 0.01 0.01 0.00 0.05 0.04 0.00
-1.6: 0.16 0.01 0.01 0.00 0.05 0.03 0.00
-1.4: 0.13 0.02 0.01 0.00 0.04 0.01 0.00
-1.2: 0.22 0.03 0.02 0.00 0.07 0.01 0.00
-1.0: 0.20 0.03 0.02 0.00 0.06 0.01 0.00
-0.8: 0.17 0.03 0.02 0.00 0.04 0.01 0.00
-0.6: 0.11 0.01 0.01 0.00 0.02 0.02 0.00
-0.4: 0.18 0.03 0.01 0.00 0.04 0.03 0.00
-0.2: 0.18 0.03 0.02 0.00 0.04 0.03 0.00
0.0: 0.17 0.03 0.01 0.00 0.04 0.03 0.00
0.2: 0.01 0.00 0.00 0.00 0.00 0.00 0.00
3.0: 0.04 0.00 0.00 0.00 0.00 0.00 0.00
3.2: 0.09 0.01 0.01 0.00 0.01 0.00 0.00
3.4: 0.22 0.03 0.02 0.00 0.03 0.00 0.00
3.6: 0.23 0.02 0.03 0.00 0.03 0.00 0.00
3.8: 0.29 0.02 0.05 0.00 0.04 0.01 0.00
4.0: 0.25 0.01 0.04 0.00 0.03 0.01 0.00
4.2: 0.24 0.02 0.04 0.00 0.03 0.00 0.00
4.4: 0.35 0.03 0.06 0.00 0.05 0.01 0.00
4.6: 0.25 0.02 0.05 0.00 0.03 0.01 0.00
4.8: 0.18 0.01 0.04 0.00 0.02 0.00 0.00
5.0: 0.17 0.02 0.03 0.00 0.02 0.00 0.00
5.2: 0.09 0.00 0.02 0.00 0.01 0.00 0.00
5.4: 0.25 0.01 0.06 0.00 0.02 0.00 0.00
5.6: 0.31 0.01 0.09 0.00 0.03 0.01 0.00
5.8: 0.23 0.01 0.07 0.00 0.02 0.00 0.00
6.0: 0.14 0.00 0.04 0.00 0.01 0.00 0.00
6.2: 0.29 0.01 0.09 0.00 0.03 0.00 0.00
6.4: 0.43 0.01 0.14 0.00 0.04 0.00 0.00
6.6: 0.24 0.01 0.07 0.00 0.02 0.00 0.00
6.8: 0.28 0.01 0.08 0.00 0.03 0.00 0.00
7.0: 0.25 0.01 0.07 0.00 0.03 0.00 0.00
7.2: 0.44 0.02 0.11 0.01 0.06 0.01 0.00
7.4: 0.46 0.02 0.12 0.01 0.06 0.00 0.01
7.6: 0.33 0.01 0.09 0.01 0.04 0.00 0.01
7.8: 0.27 0.00 0.03 0.02 0.02 0.00 0.01
8.0: 0.51 0.01 0.04 0.05 0.04 0.00 0.03
8.2: 0.54 0.01 0.05 0.04 0.05 0.00 0.04
8.4: 0.35 0.01 0.04 0.02 0.03 0.00 0.02
8.6: 0.25 0.01 0.03 0.01 0.02 0.00 0.01
8.8: 0.28 0.01 0.04 0.01 0.02 0.00 0.02
9.0: 0.36 0.01 0.05 0.02 0.03 0.00 0.02
9.2: 0.47 0.01 0.07 0.03 0.04 0.00 0.04
9.4: 0.30 0.00 0.04 0.03 0.02 0.00 0.03
9.6: 0.45 0.00 0.04 0.06 0.03 0.00 0.06
9.8: 0.48 0.00 0.04 0.06 0.03 0.00 0.07

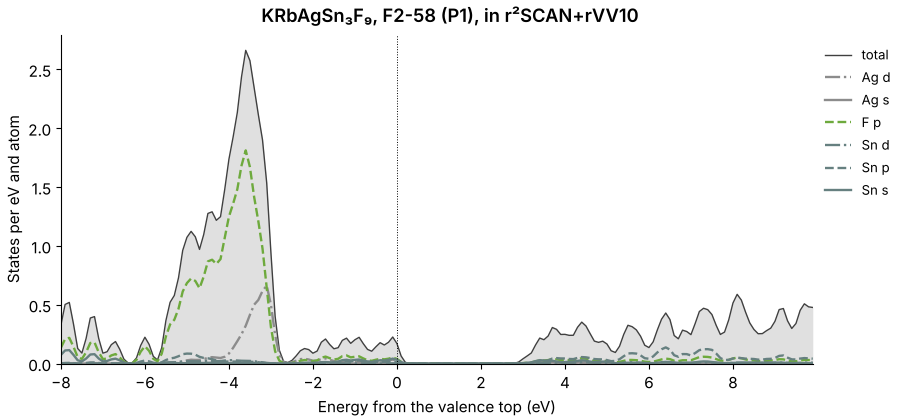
Density of states of F2-58, smeared by 0.1 eV. The gap on the k-mesh is 3.03 eV. The valence top has most weight on F p, and the conduction bottom on F p. No bands along a path were calculated for this cell of 60 atoms.

F2-8, an ordering of polymorph F2, has 60 atoms in the cell that was calculated.
Its relaxation, from the learned potential's structure, with the volume in Å³/atom, the pressure in GPa, the largest force in eV/Å and the energy in meV/atom above the last step's:
18.460 +0.88 0.561 +1.99
18.093 +1.65 0.557 +2.57
18.362 +0.10 0.082 +0.25
18.356 -0.02 0.115 +0.19
18.353 +0.07 0.027 0.00
Relaxed:
P1; a 8.384, b 11.223, c 12.430, α 74.0, β 89.9, γ 78.8
K 0.199 0.088 0.806
K 0.900 0.292 0.988
K 0.701 0.086 0.790
K 0.902 0.288 0.491
Rb 0.704 0.076 0.291
Rb 0.402 0.284 0.510
Rb 0.202 0.079 0.309
Rb 0.401 0.290 0.007
Ag 0.002 0.692 0.183
Ag 0.488 0.684 0.114
Ag 0.493 0.684 0.610
Ag 0.002 0.686 0.684
Sn 0.502 0.926 0.076
Sn 0.828 0.683 0.370
Sn 0.617 0.443 0.709
Sn 0.996 0.932 0.077
Sn 0.327 0.684 0.424
Sn 0.117 0.442 0.709
Sn 0.002 0.930 0.598
Sn 0.320 0.689 0.927
Sn 0.119 0.446 0.212
Sn 0.499 0.923 0.598
Sn 0.820 0.688 0.867
Sn 0.616 0.444 0.212
F 0.744 0.815 0.448
F 0.229 0.976 0.035
F 0.978 0.068 0.155
F 0.673 0.307 0.631
F 0.069 0.693 0.444
F 0.809 0.549 0.005
F 0.937 0.057 0.449
F 0.871 0.400 0.753
F 0.633 0.311 0.857
F 0.838 0.535 0.505
F 0.726 0.987 0.090
F 0.439 0.051 0.166
F 0.120 0.309 0.631
F 0.259 0.819 0.281
F 0.575 0.671 0.352
F 0.482 0.056 0.451
F 0.376 0.384 0.700
F 0.157 0.310 0.858
F 0.237 0.839 0.795
F 0.729 0.971 0.617
F 0.442 0.051 0.683
F 0.115 0.318 0.128
F 0.560 0.702 0.848
F 0.319 0.540 0.361
F 0.474 0.064 0.932
F 0.376 0.379 0.204
F 0.154 0.312 0.360
F 0.324 0.555 0.847
F 0.227 0.986 0.555
F 0.971 0.069 0.672
F 0.674 0.312 0.130
F 0.757 0.836 0.930
F 0.066 0.678 0.946
F 0.940 0.065 0.930
F 0.870 0.408 0.255
F 0.636 0.311 0.359
K has 8 F at 2.58–2.90 Å; Rb has 8 F at 2.69–3.03 Å; Ag has 7 or 8 F at 3.01–3.61 Å (uncounted ones from 3.70); Sn has 4 F at 1.99–2.29 Å; Ag–Sn contacts of 2.64–2.66 Å.
By those neighbours, the K polyhedra share edges with one another and form chains; the Rb polyhedra share edges with one another and form chains; the Ag polyhedra share corners and edges with one another and form sheets; the Sn polyhedra share corners with one another and form chains. All the bonds between cations and anions together form a three-dimensional network.

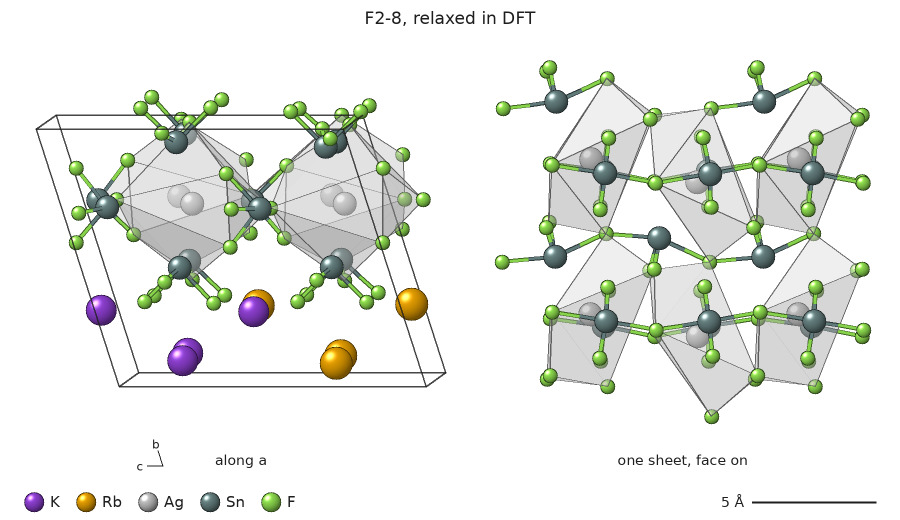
F2-8, relaxed in DFT, seen along a (left) and as one sheet, face on (right), with its conventional cell outlined. Polyhedra are drawn round Ag, and the bonds of K and Rb are left out.

Volume 18.35 Å³/atom. Energy +4.5 meV/atom above DFT's lowest, where the learned potential had +3.0 above its own lowest of these.
On the final k-mesh, 3×2×2, the largest force is 0.027 eV/Å.
The gap is 3.06 eV, and the smallest direct one 3.07 eV.
The valence top lies at k = (0.000, 0.500, 0.500) in the calculated cell's axes, and is, by the weights at the k-mesh's own edge, 34% F p, 28% Sn s, 21% Ag d and 12% Sn p. Its inverse masses along x, y and z are 0.29, 0.00 and 0.04 per electron mass.
The conduction bottom lies at k = (0.000, 0.000, 0.000) in the calculated cell's axes, and is, by the weights at the k-mesh's own edge, 28% Sn p, 26% F p, 13% Sn s, 9% F s and 9% Ag p. Its inverse masses along x, y and z are 2.18, 0.08 and 0.05 per electron mass.
The relaxation and the bands in r²SCAN+rVV10 took 32789 s on 16 CPU cores (AMD EPYC).
In our DFT code, on that code's own k-mesh, r²SCAN without rVV10 gives a gap of 3.11 eV and the hybrid with 33.3% exact exchange 5.18 eV. That share is 1/ε∞, with ε∞ = 3.00 from r²SCAN's linear response for F1-1, since this one's own ε∞ wasn't calculated. Adding the shift gives 5.14 eV.
The density of states per eV and atom, smeared by 0.1 eV, against the energy in eV from the valence top. An orbital's share counts only what lies in the atoms' spheres. Energies with no states are left out. Columns: total, F p, K d, Rb d, Ag d, Sn s, Sn p.
-8.0: 0.35 0.15 0.00 0.00 0.00 0.08 0.00
-7.8: 0.50 0.21 0.00 0.00 0.00 0.11 0.01
-7.6: 0.12 0.05 0.00 0.00 0.00 0.03 0.00
-7.4: 0.24 0.11 0.00 0.00 0.00 0.05 0.01
-7.2: 0.38 0.17 0.00 0.00 0.00 0.08 0.01
-7.0: 0.09 0.04 0.00 0.00 0.00 0.02 0.00
-6.8: 0.17 0.07 0.00 0.00 0.00 0.04 0.00
-6.6: 0.11 0.05 0.00 0.00 0.00 0.02 0.00
-6.2: 0.07 0.05 0.00 0.00 0.00 0.00 0.01
-6.0: 0.21 0.14 0.00 0.00 0.00 0.00 0.02
-5.8: 0.05 0.03 0.00 0.00 0.00 0.00 0.01
-5.6: 0.18 0.12 0.00 0.00 0.00 0.00 0.02
-5.4: 0.52 0.33 0.00 0.00 0.01 0.01 0.04
-5.2: 0.76 0.48 0.00 0.00 0.01 0.00 0.06
-5.0: 1.08 0.69 0.00 0.00 0.03 0.00 0.09
-4.8: 1.06 0.69 0.00 0.00 0.03 0.00 0.07
-4.6: 1.13 0.77 0.00 0.00 0.04 0.01 0.05
-4.4: 1.28 0.88 0.00 0.00 0.05 0.01 0.04
-4.2: 1.26 0.90 0.00 0.00 0.05 0.00 0.02
-4.0: 1.78 1.27 0.00 0.00 0.09 0.00 0.02
-3.8: 2.15 1.49 0.00 0.00 0.20 0.00 0.02
-3.6: 2.69 1.83 0.00 0.00 0.33 0.00 0.02
-3.4: 2.35 1.43 0.00 0.00 0.50 0.00 0.01
-3.2: 1.82 0.93 0.00 0.00 0.60 0.00 0.01
-3.0: 0.84 0.23 0.00 0.00 0.50 0.00 0.00
-2.8: 0.10 0.02 0.00 0.00 0.07 0.00 0.00
-2.6: 0.01 0.00 0.00 0.00 0.00 0.00 0.00
-2.4: 0.06 0.01 0.00 0.00 0.02 0.00 0.00
-2.2: 0.13 0.03 0.00 0.00 0.04 0.01 0.01
-2.0: 0.09 0.02 0.00 0.00 0.03 0.01 0.01
-1.8: 0.17 0.05 0.00 0.00 0.04 0.01 0.01
-1.6: 0.17 0.05 0.00 0.00 0.03 0.01 0.01
-1.4: 0.15 0.05 0.00 0.00 0.02 0.02 0.01
-1.2: 0.21 0.07 0.00 0.00 0.01 0.03 0.02
-1.0: 0.21 0.06 0.00 0.00 0.01 0.03 0.03
-0.8: 0.14 0.04 0.00 0.00 0.01 0.02 0.02
-0.6: 0.10 0.02 0.00 0.00 0.02 0.01 0.01
-0.4: 0.18 0.04 0.00 0.00 0.03 0.03 0.01
-0.2: 0.19 0.04 0.00 0.00 0.03 0.03 0.02
0.0: 0.18 0.04 0.00 0.00 0.03 0.03 0.01
0.2: 0.01 0.00 0.00 0.00 0.00 0.00 0.00
3.0: 0.04 0.00 0.00 0.00 0.00 0.00 0.00
3.2: 0.10 0.01 0.00 0.00 0.00 0.01 0.01
3.4: 0.21 0.03 0.00 0.00 0.00 0.03 0.02
3.6: 0.22 0.03 0.00 0.00 0.00 0.02 0.03
3.8: 0.31 0.04 0.00 0.00 0.01 0.02 0.05
4.0: 0.24 0.03 0.00 0.00 0.01 0.01 0.04
4.2: 0.25 0.03 0.00 0.00 0.00 0.02 0.04
4.4: 0.36 0.05 0.00 0.00 0.01 0.03 0.06
4.6: 0.25 0.03 0.00 0.00 0.01 0.02 0.05
4.8: 0.18 0.02 0.00 0.00 0.00 0.01 0.03
5.0: 0.17 0.02 0.00 0.00 0.00 0.02 0.03
5.2: 0.09 0.01 0.00 0.00 0.00 0.00 0.02
5.4: 0.26 0.02 0.00 0.00 0.00 0.01 0.07
5.6: 0.32 0.03 0.00 0.00 0.01 0.01 0.09
5.8: 0.23 0.02 0.00 0.00 0.00 0.01 0.07
6.0: 0.16 0.02 0.00 0.00 0.00 0.00 0.05
6.2: 0.30 0.03 0.00 0.00 0.00 0.01 0.10
6.4: 0.43 0.04 0.00 0.00 0.00 0.01 0.14
6.6: 0.22 0.02 0.00 0.00 0.00 0.01 0.07
6.8: 0.29 0.03 0.00 0.00 0.00 0.01 0.08
7.0: 0.25 0.03 0.00 0.00 0.00 0.01 0.07
7.2: 0.48 0.06 0.00 0.01 0.01 0.02 0.12
7.4: 0.43 0.05 0.00 0.01 0.00 0.02 0.11
7.6: 0.34 0.04 0.01 0.01 0.00 0.01 0.08
7.8: 0.34 0.03 0.01 0.03 0.00 0.00 0.04
8.0: 0.44 0.04 0.02 0.04 0.00 0.01 0.04
8.2: 0.44 0.04 0.03 0.03 0.00 0.01 0.04
8.4: 0.40 0.03 0.04 0.02 0.00 0.01 0.04
8.6: 0.31 0.03 0.02 0.02 0.00 0.01 0.04
8.8: 0.30 0.03 0.02 0.02 0.00 0.01 0.04
9.0: 0.37 0.03 0.02 0.03 0.00 0.01 0.05
9.2: 0.41 0.03 0.03 0.03 0.00 0.01 0.06
9.4: 0.33 0.02 0.03 0.04 0.00 0.00 0.04
9.6: 0.45 0.03 0.05 0.07 0.00 0.00 0.04
9.8: 0.49 0.03 0.06 0.06 0.00 0.00 0.05

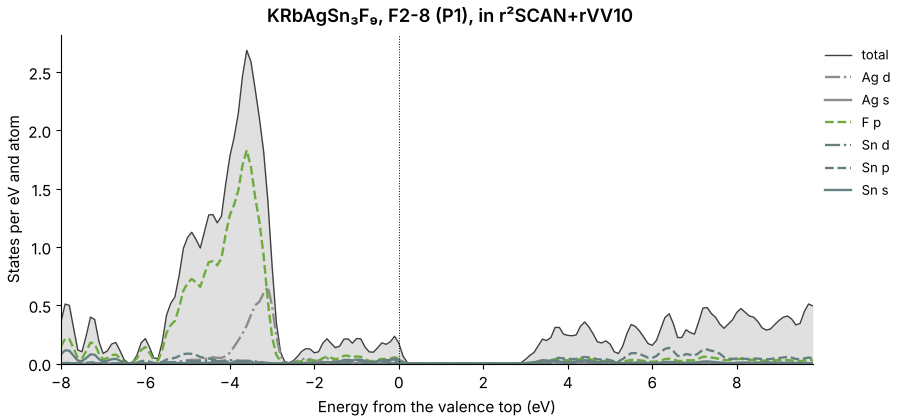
Density of states of F2-8, smeared by 0.1 eV. The gap on the k-mesh is 3.06 eV. The valence top has most weight on F p, and the conduction bottom on Sn p. No bands along a path were calculated for this cell of 60 atoms.

F3-1, one ordering of polymorph F3, has 30 atoms in the cell that was calculated.
Its relaxation, from the learned potential's structure, with the volume in Å³/atom, the pressure in GPa, the largest force in eV/Å and the energy in meV/atom above the last step's:
18.086 +0.83 0.529 +4.13
17.726 +1.30 0.551 +3.47
17.646 +0.28 0.119 +0.64
17.722 -0.24 0.079 +0.79
17.673 -0.07 0.031 +0.26
17.581 +0.17 0.093 +0.14
17.618 -0.02 0.034 0.00
Relaxed:
P-1; a 7.418, b 7.704, c 9.935, α 75.9, β 78.9, γ 75.8
K 2i 0.326 0.457 0.893
Rb 2i 0.281 0.321 0.483
Ag 2i 0.930 0.930 0.790
Sn 2i 0.556 0.954 0.814
Sn 2i 0.922 0.269 0.831
Sn 2i 0.814 0.214 0.404
F 2i 0.635 0.077 0.548
F 2i 0.693 0.471 0.845
F 2i 0.384 0.561 0.614
F 2i 0.047 0.474 0.720
F 2i 0.988 0.311 0.010
F 2i 0.883 0.298 0.564
F 2i 0.590 0.187 0.259
F 2i 0.575 0.151 0.992
F 2i 0.340 0.166 0.786
K has 9 F at 2.67–2.94 Å; Rb has 11 F at 2.77–3.31 Å; Ag has 1 F at 2.43 Å; Sn has 3 F at 1.98–2.05 Å; Ag–Sn contacts of 2.68–2.70 Å.
By those neighbours, the K polyhedra share edges with one another and form chains; the Rb polyhedra share edges and faces with one another and form sheets; no two Ag share an anion; no two Sn share an anion. All the bonds between cations and anions together form a three-dimensional network.

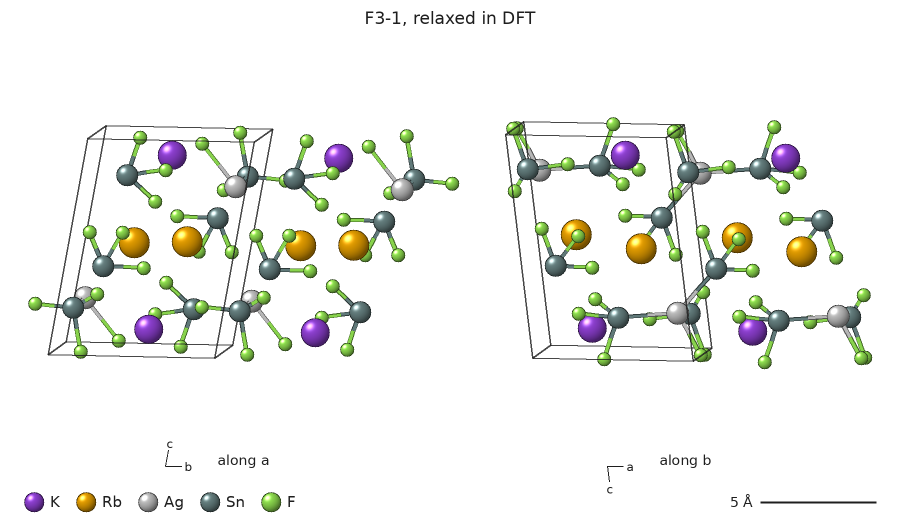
F3-1, relaxed in DFT, seen along a (left) and along b (right), with its conventional cell outlined. The bonds of K and Rb are left out.

Volume 17.62 Å³/atom. Energy +8.4 meV/atom above DFT's lowest, where the learned potential had +10.8 above its own lowest of these.
On the final k-mesh, 3×3×3, the largest force is 0.036 eV/Å.
The gap is 3.47 eV, and the smallest direct one 3.57 eV.
The valence top lies at T, and is, by the weights at the k-mesh's own edge, 38% F p, 24% Sn s, 20% Ag d and 14% Sn p. Its inverse masses along x, y and z are 1.41, 0.07 and 0.10 per electron mass.
The conduction bottom lies at k = (-0.333, 0.333, 0.333) in the calculated cell's axes, and is, by the weights at the k-mesh's own edge, 31% Sn p, 20% F p, 12% Ag s, 10% Sn s and 8% F s. Its inverse masses along x, y and z are 0.66, 0.52 and 1.29 per electron mass.
The relaxation and the bands in r²SCAN+rVV10 took 11313 s on 16 CPU cores (Intel(R) Xeon(R) Processor @ 2.80GHz).
In our DFT code, on that code's own k-mesh, r²SCAN without rVV10 gives a gap of 3.57 eV and the hybrid with 33.3% exact exchange 5.79 eV. That share is 1/ε∞, with ε∞ = 3.00 from r²SCAN's linear response for F1-1, since this one's own ε∞ wasn't calculated. Adding the shift gives 5.68 eV.
The bands nearest the valence top, in eV from it:
Γ: -2.65 -2.65 -1.80 -1.20 -0.60 -0.49 -0.04 -0.02 3.73 3.93 3.94 4.62 4.67 4.98 5.18 5.33
X: -2.65 -2.64 -1.53 -1.39 -0.91 -0.47 -0.25 -0.16 3.64 3.98 4.09 4.46 4.80 5.21 5.35 5.46
Y: -2.65 -2.65 -1.58 -1.52 -0.51 -0.37 -0.02 -0.01 3.69 4.01 4.05 4.45 4.65 4.72 5.16 5.26
Z: -2.65 -2.65 -1.52 -1.13 -1.06 -0.67 -0.07 -0.03 3.63 4.03 4.19 4.38 4.93 4.98 5.34 5.35
R: -2.65 -2.64 -1.38 -1.13 -0.83 -0.68 -0.55 -0.41 3.62 4.14 4.30 4.48 4.92 5.00 5.05 5.35
T: -2.65 -2.64 -1.46 -1.41 -0.77 -0.70 -0.09 0.00 3.63 3.98 4.07 4.33 4.84 4.95 5.28 5.30
U: -2.67 -2.63 -1.35 -1.28 -0.81 -0.63 -0.54 -0.37 3.54 4.06 4.22 4.71 4.94 5.10 5.13 5.32
V: -2.65 -2.63 -1.44 -1.24 -0.91 -0.76 -0.23 -0.12 3.77 4.10 4.34 4.40 4.75 4.77 5.18 5.44
0.5 of the way from Γ to X: -2.65 -2.65 -1.73 -1.20 -0.76 -0.47 -0.17 -0.10 3.65 4.01 4.09 4.69 4.73 4.88 5.05 5.42
0.5 of the way from Y to Γ: -2.66 -2.65 -1.73 -1.33 -0.54 -0.43 -0.03 -0.02 3.71 3.83 4.15 4.57 4.75 4.79 4.98 5.36
0.5 of the way from Γ to Z: -2.66 -2.64 -1.70 -1.17 -0.75 -0.62 -0.06 -0.02 3.64 4.03 4.08 4.51 4.70 5.11 5.19 5.37
0.5 of the way from R to Γ: -2.65 -2.64 -1.66 -1.16 -0.76 -0.57 -0.28 -0.13 3.61 4.15 4.35 4.50 4.69 4.83 5.05 5.20
0.5 of the way from Γ to T: -2.65 -2.64 -1.71 -1.26 -0.64 -0.58 -0.07 -0.02 3.55 3.96 4.23 4.47 4.74 4.97 5.09 5.39
0.5 of the way from U to Γ: -2.66 -2.64 -1.65 -1.19 -0.80 -0.52 -0.29 -0.09 3.63 4.04 4.29 4.50 4.72 4.89 5.12 5.36
0.5 of the way from Γ to V: -2.65 -2.65 -1.66 -1.22 -0.71 -0.52 -0.20 -0.10 3.78 3.97 4.23 4.60 4.68 4.92 4.96 5.23
The density of states per eV and atom, smeared by 0.1 eV, against the energy in eV from the valence top. An orbital's share counts only what lies in the atoms' spheres. Energies with no states are left out. Columns: total, F p, K d, Rb d, Ag d, Sn s, Sn p.
-8.0: 0.04 0.02 0.00 0.00 0.00 0.01 0.00
-7.8: 0.23 0.10 0.00 0.00 0.00 0.05 0.00
-7.6: 0.25 0.10 0.00 0.00 0.00 0.06 0.00
-7.4: 0.30 0.13 0.00 0.00 0.00 0.07 0.00
-7.2: 0.35 0.15 0.00 0.00 0.00 0.08 0.00
-7.0: 0.41 0.18 0.00 0.00 0.00 0.09 0.01
-6.8: 0.26 0.12 0.00 0.00 0.00 0.05 0.00
-6.6: 0.14 0.06 0.00 0.00 0.00 0.03 0.00
-6.4: 0.02 0.01 0.00 0.00 0.00 0.00 0.00
-5.6: 0.11 0.07 0.00 0.00 0.00 0.00 0.01
-5.4: 0.57 0.37 0.00 0.00 0.01 0.00 0.06
-5.2: 0.53 0.34 0.00 0.00 0.01 0.00 0.05
-5.0: 0.61 0.39 0.00 0.00 0.01 0.00 0.05
-4.8: 0.89 0.57 0.00 0.00 0.02 0.00 0.06
-4.6: 1.10 0.71 0.00 0.00 0.03 0.00 0.07
-4.4: 1.14 0.76 0.00 0.00 0.04 0.01 0.05
-4.2: 1.14 0.78 0.00 0.00 0.05 0.01 0.03
-4.0: 1.33 0.93 0.00 0.00 0.06 0.01 0.02
-3.8: 1.94 1.40 0.00 0.00 0.09 0.00 0.02
-3.6: 1.89 1.35 0.00 0.00 0.12 0.00 0.02
-3.4: 2.06 1.36 0.00 0.00 0.28 0.01 0.02
-3.2: 2.30 1.48 0.00 0.00 0.39 0.01 0.02
-3.0: 1.33 0.86 0.00 0.00 0.23 0.00 0.01
-2.8: 1.58 0.71 0.00 0.00 0.60 0.01 0.01
-2.6: 0.80 0.20 0.00 0.00 0.47 0.00 0.01
-2.4: 0.03 0.00 0.00 0.00 0.02 0.00 0.00
-1.8: 0.04 0.01 0.00 0.00 0.02 0.00 0.00
-1.6: 0.18 0.05 0.00 0.00 0.07 0.01 0.01
-1.4: 0.23 0.07 0.00 0.00 0.07 0.01 0.01
-1.2: 0.18 0.05 0.00 0.00 0.05 0.01 0.01
-1.0: 0.08 0.02 0.00 0.00 0.02 0.01 0.01
-0.8: 0.25 0.06 0.00 0.00 0.04 0.04 0.02
-0.6: 0.28 0.07 0.00 0.00 0.04 0.04 0.03
-0.4: 0.27 0.07 0.00 0.00 0.04 0.04 0.03
-0.2: 0.27 0.07 0.00 0.00 0.04 0.04 0.02
0.0: 0.20 0.05 0.00 0.00 0.03 0.03 0.02
0.2: 0.01 0.00 0.00 0.00 0.00 0.00 0.00
3.4: 0.05 0.00 0.00 0.00 0.00 0.00 0.01
3.6: 0.21 0.02 0.00 0.00 0.00 0.01 0.03
3.8: 0.13 0.01 0.00 0.00 0.00 0.01 0.02
4.0: 0.18 0.02 0.00 0.00 0.00 0.02 0.02
4.2: 0.26 0.03 0.00 0.00 0.00 0.03 0.04
4.4: 0.32 0.04 0.00 0.00 0.01 0.02 0.06
4.6: 0.33 0.04 0.00 0.00 0.01 0.03 0.06
4.8: 0.33 0.04 0.00 0.00 0.01 0.03 0.06
5.0: 0.33 0.04 0.00 0.00 0.01 0.02 0.07
5.2: 0.35 0.04 0.00 0.00 0.01 0.02 0.07
5.4: 0.20 0.03 0.00 0.00 0.00 0.01 0.05
5.6: 0.16 0.02 0.00 0.00 0.00 0.00 0.04
5.8: 0.22 0.02 0.00 0.00 0.00 0.01 0.06
6.0: 0.26 0.03 0.00 0.00 0.00 0.01 0.08
6.2: 0.31 0.03 0.00 0.00 0.00 0.01 0.10
6.4: 0.32 0.04 0.00 0.00 0.00 0.01 0.10
6.6: 0.29 0.04 0.00 0.00 0.00 0.00 0.10
6.8: 0.23 0.03 0.00 0.00 0.00 0.01 0.07
7.0: 0.31 0.04 0.00 0.00 0.00 0.02 0.09
7.2: 0.26 0.04 0.00 0.00 0.00 0.01 0.08
7.4: 0.26 0.03 0.00 0.00 0.00 0.01 0.08
7.6: 0.27 0.03 0.00 0.00 0.00 0.01 0.08
7.8: 0.20 0.03 0.00 0.00 0.00 0.01 0.06
8.0: 0.16 0.02 0.00 0.00 0.00 0.01 0.05
8.2: 0.08 0.01 0.00 0.00 0.00 0.00 0.02
8.4: 0.13 0.01 0.01 0.01 0.00 0.00 0.01
8.6: 0.29 0.02 0.02 0.02 0.00 0.01 0.02
8.8: 0.42 0.03 0.03 0.03 0.00 0.01 0.04
9.0: 0.41 0.03 0.04 0.03 0.00 0.01 0.03
9.2: 0.47 0.03 0.04 0.04 0.00 0.01 0.04
9.4: 0.49 0.04 0.04 0.05 0.00 0.01 0.04
9.6: 0.52 0.04 0.05 0.07 0.00 0.01 0.04
9.8: 0.52 0.04 0.07 0.05 0.00 0.01 0.05
10.0: 0.60 0.04 0.08 0.07 0.00 0.01 0.05
10.2: 0.69 0.04 0.11 0.09 0.00 0.01 0.06

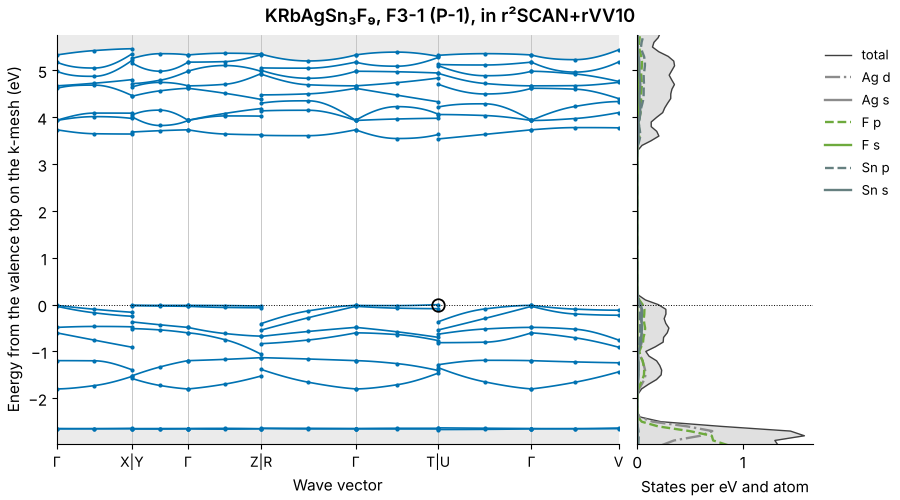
Bands and density of states of F3-1, in its cell of 30 atoms. The gap is 3.47 eV and indirect. The valence top lies at T with most weight on F p, and the conduction bottom at k = (-0.33, 0.33, 0.33) in the calculated cell's axes with most on Sn p. Dots are calculated levels and lines join them in order of energy; only 16 bands round the valence top were kept, and any others lie in the grey areas. A ring marks the valence top.
